# Thermoelectric transport: Sr5Ti9Hg3PbO27, polymorph F1

The bands are VASP's, in r²SCAN, with a Hubbard U where the polymorph has one.

The nominal charges in Sr5Ti9Hg3PbO27 are Sr +2, Ti +4, Hg +2, Pb +2 and O -2.

## Thermoelectric transport in Sr5Ti9Hg3PbO27 (F1)

The values are those of one ordering, F1-45, which stands for 75% of the polymorph at 300 K. The other orderings are left out, and so is the scattering by disorder. The bands, and any rates of scattering, are those of the calculation of the carriers.

### From the bands alone

The Seebeck coefficient S is the mean entropy that a carrier takes with it, over its charge. It depends on how the time between collisions changes with energy, and not on its size, so with few carriers, all of one kind, the bands nearly settle it. Rigid bands are filled to each doping. Two simple models show how much it hangs on the scattering: one time for all carriers, and a rate in proportion to the density of states, as sound waves give. σ/τ is the conductivity for each second of that one time. A mean S is tr(σS)/tr σ, in which each direction counts by its conductivity, so off-diagonal terms can put it outside the three entries shown. The second model's rate can turn the sign of S, which is that model's doing and no prediction. Where heat excites about as many carriers as the doping gives, electrons and holes cancel in S, which then hangs on the gap and on the ratio of their times.

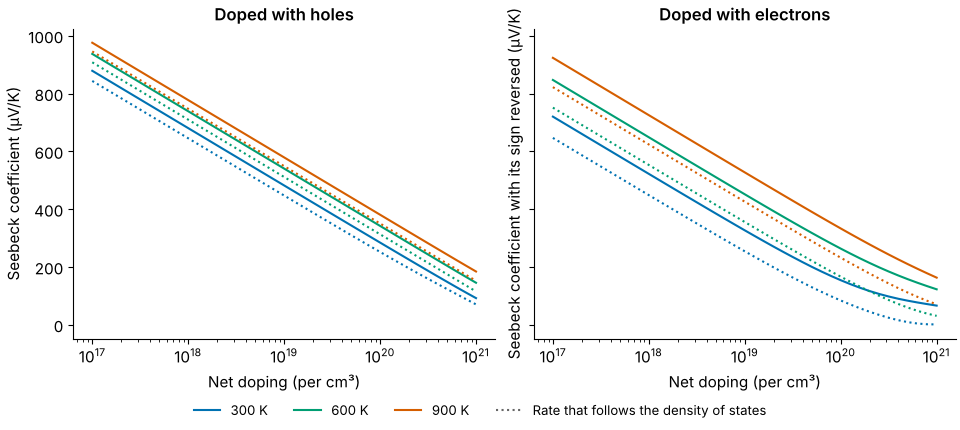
The Seebeck coefficient of Sr5Ti9Hg3PbO27 (F1) from its bands alone, for grains side by side. Solid lines give every carrier the same time between collisions, and dotted ones a rate of scattering in proportion to the density of states.

With holes, BoltzTraP2's sums give the following, with S in μV/K:

| T (K) | Net doping per cm³ | Fermi level into the band (eV) | S xx | S yy | S zz | Mean S | Mean S in the second model | σ/τ (S/(m s)) |
| --- | --- | --- | --- | --- | --- | --- | --- | --- |
| 300 | 10¹⁷ | −0.210 | +891 | +890 | +871 | +879 | +843 | 1.03×10¹⁵ |
| 300 | 3×10¹⁷ | −0.181 | +797 | +795 | +776 | +784 | +749 | 3.08×10¹⁵ |
| 300 | 10¹⁸ | −0.150 | +693 | +692 | +673 | +680 | +645 | 1.03×10¹⁶ |
| 300 | 3×10¹⁸ | −0.122 | +598 | +597 | +578 | +586 | +551 | 3.07×10¹⁶ |
| 300 | 10¹⁹ | −0.090 | +495 | +493 | +474 | +482 | +447 | 1.02×10¹⁷ |
| 300 | 3×10¹⁹ | −0.061 | +400 | +399 | +380 | +387 | +353 | 3.06×10¹⁷ |
| 300 | 10²⁰ | −0.028 | +298 | +295 | +277 | +284 | +252 | 1.00×10¹⁸ |
| 300 | 3×10²⁰ | +0.006 | +206 | +202 | +185 | +191 | +163 | 2.88×10¹⁸ |
| 300 | 10²¹ | +0.056 | +113 | +104 | +88 | +92 | +70 | 8.09×10¹⁸ |
| 600 | 10¹⁷ | −0.473 | +968 | +949 | +928 | +937 | +908 | 6.88×10¹⁴ |
| 600 | 3×10¹⁷ | −0.416 | +873 | +855 | +833 | +842 | +813 | 2.06×10¹⁵ |
| 600 | 10¹⁸ | −0.354 | +769 | +751 | +729 | +739 | +710 | 6.88×10¹⁵ |
| 600 | 3×10¹⁸ | −0.297 | +675 | +656 | +635 | +644 | +615 | 2.06×10¹⁶ |
| 600 | 10¹⁹ | −0.234 | +571 | +552 | +531 | +540 | +511 | 6.86×10¹⁶ |
| 600 | 3×10¹⁹ | −0.177 | +476 | +458 | +436 | +446 | +417 | 2.05×10¹⁷ |
| 600 | 10²⁰ | −0.113 | +373 | +354 | +333 | +342 | +313 | 6.75×10¹⁷ |
| 600 | 3×10²⁰ | −0.053 | +280 | +259 | +238 | +247 | +219 | 1.95×10¹⁸ |
| 600 | 10²¹ | +0.023 | +180 | +156 | +134 | +145 | +115 | 5.67×10¹⁸ |
| 900 | 10¹⁷ | −0.757 | +1006 | +984 | +964 | +976 | +946 | 4.79×10¹⁴ |
| 900 | 3×10¹⁷ | −0.672 | +912 | +890 | +870 | +881 | +851 | 1.44×10¹⁵ |
| 900 | 10¹⁸ | −0.578 | +808 | +786 | +766 | +777 | +747 | 4.79×10¹⁵ |
| 900 | 3×10¹⁸ | −0.493 | +713 | +691 | +671 | +683 | +652 | 1.44×10¹⁶ |
| 900 | 10¹⁹ | −0.400 | +609 | +588 | +568 | +579 | +549 | 4.79×10¹⁶ |
| 900 | 3×10¹⁹ | −0.314 | +515 | +493 | +473 | +484 | +454 | 1.43×10¹⁷ |
| 900 | 10²⁰ | −0.220 | +411 | +389 | +369 | +381 | +350 | 4.72×10¹⁷ |
| 900 | 3×10²⁰ | −0.131 | +317 | +295 | +274 | +286 | +256 | 1.37×10¹⁸ |
| 900 | 10²¹ | −0.027 | +215 | +191 | +171 | +184 | +152 | 4.12×10¹⁸ |

With four different tenths of the k-points left out of the fit, the mean S at 300 K and 10¹⁹ holes per cm³ is +481.5, +482.2, +480.8 and +479.8.

With electrons, BoltzTraP2's sums give the following, with S in μV/K:

| T (K) | Net doping per cm³ | Fermi level into the band (eV) | S xx | S yy | S zz | Mean S | Mean S in the second model | σ/τ (S/(m s)) |
| --- | --- | --- | --- | --- | --- | --- | --- | --- |
| 300 | 10¹⁷ | −0.151 | −725 | −718 | −716 | −720 | −646 | 2.26×10¹⁵ |
| 300 | 3×10¹⁷ | −0.123 | −631 | −623 | −622 | −625 | −552 | 6.79×10¹⁵ |
| 300 | 10¹⁸ | −0.092 | −527 | −520 | −518 | −522 | −448 | 2.26×10¹⁶ |
| 300 | 3×10¹⁸ | −0.063 | −433 | −426 | −424 | −428 | −355 | 6.76×10¹⁶ |
| 300 | 10¹⁹ | −0.030 | −332 | −324 | −323 | −327 | −254 | 2.23×10¹⁷ |
| 300 | 3×10¹⁹ | +0.003 | −245 | −236 | −234 | −238 | −167 | 6.53×10¹⁷ |
| 300 | 10²⁰ | +0.047 | −163 | −152 | −148 | −154 | −84 | 2.01×10¹⁸ |
| 300 | 3×10²⁰ | +0.102 | −115 | −98 | −90 | −100 | −26 | 5.09×10¹⁸ |
| 300 | 10²¹ | +0.184 | −89 | −70 | −48 | −66 | −1 | 1.25×10¹⁹ |
| 600 | 10¹⁷ | −0.375 | −872 | −847 | −831 | −847 | −751 | 1.63×10¹⁵ |
| 600 | 3×10¹⁷ | −0.318 | −778 | −753 | −737 | −752 | −656 | 4.89×10¹⁵ |
| 600 | 10¹⁸ | −0.256 | −674 | −649 | −633 | −649 | −553 | 1.63×10¹⁶ |
| 600 | 3×10¹⁸ | −0.199 | −580 | −555 | −538 | −554 | −458 | 4.88×10¹⁶ |
| 600 | 10¹⁹ | −0.136 | −477 | −452 | −435 | −451 | −355 | 1.62×10¹⁷ |
| 600 | 3×10¹⁹ | −0.077 | −385 | −360 | −343 | −359 | −263 | 4.79×10¹⁷ |
| 600 | 10²⁰ | −0.009 | −291 | −264 | −246 | −263 | −166 | 1.53×10¹⁸ |
| 600 | 3×10²⁰ | +0.061 | −216 | −189 | −168 | −187 | −89 | 4.16×10¹⁸ |
| 600 | 10²¹ | +0.157 | −150 | −125 | −100 | −123 | −31 | 1.12×10¹⁹ |
| 900 | 10¹⁷ | −0.634 | −953 | −924 | −902 | −923 | −822 | 1.23×10¹⁵ |
| 900 | 3×10¹⁷ | −0.549 | −858 | −829 | −807 | −829 | −727 | 3.68×10¹⁵ |
| 900 | 10¹⁸ | −0.455 | −754 | −726 | −704 | −725 | −624 | 1.23×10¹⁶ |
| 900 | 3×10¹⁸ | −0.370 | −660 | −631 | −609 | −631 | −529 | 3.67×10¹⁶ |
| 900 | 10¹⁹ | −0.276 | −556 | −528 | −506 | −527 | −426 | 1.22×10¹⁷ |
| 900 | 3×10¹⁹ | −0.190 | −463 | −434 | −412 | −433 | −332 | 3.64×10¹⁷ |
| 900 | 10²⁰ | −0.094 | −362 | −334 | −311 | −333 | −232 | 1.19×10¹⁸ |
| 900 | 3×10²⁰ | 0.000 | −275 | −247 | −225 | −247 | −147 | 3.36×10¹⁸ |
| 900 | 10²¹ | +0.117 | −187 | −162 | −141 | −163 | −71 | 9.70×10¹⁸ |

With four different tenths of the k-points left out of the fit, the mean S at 300 K and 10¹⁹ electrons per cm³ is −326.4, −326.1, −326.4 and −326.2.

### Limits

The error bar on a Seebeck coefficient from the bands alone is its largest change when a tenth of the k-points is left out of the fit. That covers the sampling alone, and not the functional or the model. Along (0.59, 0.73, 0.33) the holes' mass is over 3, so their motion that way would be by hopping, and band transport's values along it aren't to be believed. No power factor is given. It would need the static permittivity and the elastic constants of this cell from DFT. The bands are taken as rigid, and as they are at 0 K. Whether the crystal can be doped so far, or survives these temperatures, isn't decided here.
